# Inelastic neutron scattering: Ga2Ir3Pb3O12, polymorph F2

The nominal charges in Ga2Ir3Pb3O12 are Ga +3, Ir +4, Pb +2 and O -2.

The phonons here are calculated in the learned interatomic potential that was used for the structure search.

A neutron that creates a phonon loses that phonon's energy, so the scattering at each momentum transfer Q maps the spectrum. For one mode of angular frequency ω and eigenvector e, the strength is |Σ b·exp(−Q·U·Q/2)·(Q·e)/√m|²·(n + 1)·ħ/(2ω). Σ runs over the primitive cell's N atoms, b is the natural element's coherent scattering length in pymatgen's table, U the atom's mean square displacement, m its mass and n the mode's occupation. The dynamical matrix is taken at Q with the atoms' positions in its phases, so e already holds the phase factor through which the atoms interfere. S(Q, E) is the sum of the strengths in an energy bin, averaged over the directions of Q, and divided by N and by the bin's width. Modes under 0.1 THz are left out.

Polymorph F2's values are those of ordering F2-1 (P1, 40 atoms) alone. It stands for 99% of the weight at 300 K, which is its own and that of any other orderings that weren't calculated and are assigned to it. It is periodic, so disorder among the sites isn't included.

## Polymorph F2

The phonons are the learned potential's, from a supercell of 3360 atoms. In each of 40 shells of Q, 0.25 1/Å thick, 100 vectors were drawn at random. The table gives S(Q, E) in thousandths of fm² per meV and atom, averaged over ranges of Q in 1/Å. Empty rows are skipped. Below the optical modes the scattering comes from few of the vectors, and is the least sure. Warming fills the low modes, but its thermal factor also weakens every one-phonon line, so the warm spectrum can lie under the cold one at high energies.

| Energy (meV) | 20 K, Q 0 to 2 | 20 K, Q 2 to 4 | 20 K, Q 4 to 6 | 20 K, Q 6 to 8 | 20 K, Q 8 to 10 | 300 K, Q 2 to 10 |
| --- | --- | --- | --- | --- | --- | --- |
| 0.0 to 2.4 | 0.1 | 6.0 | 15.2 | 14.2 | 14.3 | 109.5 |
| 2.4 to 4.8 | 0.5 | 8.1 | 19.2 | 42.3 | 54.5 | 171.5 |
| 4.8 to 7.2 | 1.7 | 25.1 | 55.2 | 111.6 | 163.9 | 302.7 |
| 7.2 to 9.6 | 2.4 | 30.3 | 67.5 | 137.3 | 203.9 | 302.3 |
| 9.6 to 12.0 | 1.5 | 18.9 | 43.1 | 87.9 | 131.4 | 163.2 |
| 12.0 to 14.4 | 1.6 | 16.8 | 41.4 | 81.8 | 117.9 | 131.3 |
| 14.4 to 16.9 | 1.8 | 15.9 | 36.5 | 84.5 | 108.4 | 112.2 |
| 16.9 to 19.3 | 1.5 | 13.8 | 31.1 | 71.7 | 92.3 | 87.4 |
| 19.3 to 21.7 | 1.5 | 12.5 | 30.2 | 68.4 | 88.2 | 77.1 |
| 21.7 to 24.1 | 1.4 | 9.0 | 23.9 | 52.4 | 72.6 | 56.6 |
| 24.1 to 26.5 | 1.5 | 10.7 | 27.2 | 51.3 | 75.8 | 55.0 |
| 26.5 to 28.9 | 1.6 | 11.6 | 29.8 | 58.9 | 85.1 | 58.4 |
| 28.9 to 31.3 | 1.2 | 8.5 | 21.3 | 44.0 | 63.5 | 41.2 |
| 31.3 to 33.7 | 0.7 | 7.9 | 21.0 | 38.2 | 56.6 | 35.3 |
| 33.7 to 36.1 | 0.7 | 8.3 | 22.2 | 35.6 | 57.3 | 34.1 |
| 36.1 to 38.5 | 0.6 | 6.9 | 16.9 | 31.0 | 47.0 | 27.5 |
| 38.5 to 40.9 | 1.1 | 9.5 | 25.8 | 45.3 | 69.0 | 39.2 |
| 40.9 to 43.3 | 1.0 | 10.4 | 27.8 | 46.5 | 69.9 | 39.8 |
| 43.3 to 45.8 | 1.2 | 10.3 | 27.1 | 48.7 | 74.5 | 40.6 |
| 45.8 to 48.2 | 1.4 | 11.4 | 28.6 | 52.4 | 77.6 | 42.4 |
| 48.2 to 50.6 | 1.3 | 10.9 | 27.5 | 47.9 | 74.4 | 39.4 |
| 50.6 to 53.0 | 1.0 | 7.9 | 20.0 | 34.1 | 54.6 | 28.2 |
| 53.0 to 55.4 | 1.0 | 7.4 | 19.4 | 34.3 | 54.1 | 27.8 |
| 55.4 to 57.8 | 1.3 | 8.5 | 22.7 | 40.8 | 60.2 | 31.5 |
| 57.8 to 60.2 | 0.9 | 5.4 | 14.2 | 26.8 | 40.0 | 20.5 |
| 60.2 to 62.6 | 1.4 | 7.5 | 19.6 | 34.4 | 54.6 | 27.2 |
| 62.6 to 65.0 | 1.2 | 6.4 | 16.7 | 30.7 | 46.1 | 23.1 |
| 65.0 to 67.4 | 0.7 | 4.0 | 11.2 | 19.3 | 29.6 | 14.9 |
| 67.4 to 69.8 | 0.5 | 3.4 | 8.9 | 15.6 | 26.0 | 12.4 |
| 69.8 to 72.2 | 0.7 | 3.9 | 10.7 | 19.1 | 29.3 | 14.4 |
| 72.2 to 74.6 | 0.6 | 3.4 | 9.0 | 16.1 | 25.7 | 12.4 |
| 74.6 to 77.1 | 1.2 | 5.9 | 16.4 | 28.8 | 45.3 | 22.0 |
| 77.1 to 79.5 | 0.8 | 4.2 | 11.7 | 20.2 | 32.0 | 15.6 |
| 79.5 to 81.9 | 1.4 | 6.3 | 17.2 | 30.1 | 48.3 | 23.0 |
| 81.9 to 84.3 | 0.6 | 3.2 | 8.8 | 14.7 | 24.4 | 11.7 |
| 84.3 to 86.7 | 0.7 | 3.1 | 8.1 | 15.4 | 23.5 | 11.1 |
| 86.7 to 89.1 | 1.0 | 4.2 | 12.4 | 21.9 | 35.6 | 16.6 |
| 89.1 to 91.5 | 0.2 | 1.4 | 4.0 | 6.9 | 10.9 | 5.2 |
| 91.5 to 93.9 | 0.3 | 1.4 | 4.1 | 6.6 | 12.5 | 5.5 |

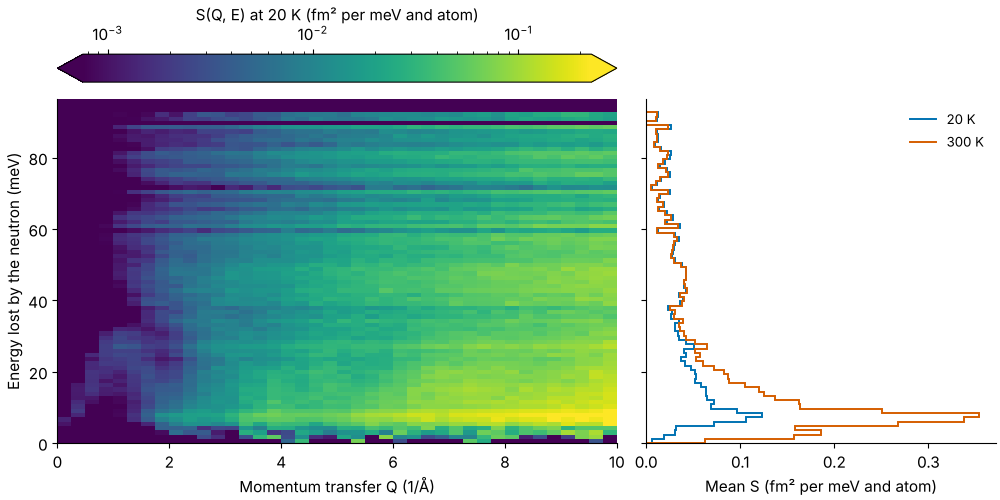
The coherent one-phonon scattering by a powder of F2 at 20 K (left, on a logarithmic scale), and its mean over Q from 2 to 10 1/Å at two temperatures (right). The speckle comes from sampling 100 vectors in each shell of Q.

These are the peaks of the mean spectrum at 20 K. A peak is a bin, 1.20 meV wide, that stands over three combined standard errors above the dip between it and any higher one. The search starts after the first bin that lies wholly above 0.1 THz, and at most the ten highest are listed.

| Energy (meV) | THz | S (fm² per meV and atom) | Standard error of S over ten batches of directions |
| --- | --- | --- | --- |
| 7.8 | 1.89 | 0.1226 | ±0.0013 |
| 27.1 | 6.55 | 0.0508 | ±0.0007 |
| 34.3 | 8.30 | 0.0351 | ±0.0008 |
| 40.3 | 9.75 | 0.0388 | ±0.0006 |
| 48.8 | 11.79 | 0.0428 | ±0.0010 |
| 57.2 | 13.83 | 0.0350 | ±0.0005 |
| 60.8 | 14.70 | 0.0362 | ±0.0007 |
| 63.2 | 15.28 | 0.0283 | ±0.0004 |
| 81.3 | 19.65 | 0.0261 | ±0.0003 |
| 88.5 | 21.40 | 0.0260 | ±0.0005 |

## Limits

The bars cover the sampling alone. Incoherent scattering, absorption, scattering by several phonons and the modes' widths are left out, as is which Q and E an instrument can reach. No separate long-range electric term is added to the phonons, so the splitting of longitudinal from transverse optical modes is missing at Γ and rough near it. Neutrons are strongly absorbed by natural Ir, and that absorption is left out. The potential has no spins, and magnetic scattering is left out.
